# Compression and biaxial strain: K2AgPb3AuO6, polymorph F3

The nominal charges in K2AgPb3AuO6 are K +1, Ag +1, Pb +2, Au +3 and O -2.

## Compression and biaxial strain of K2AgPb3AuO6, polymorph F3

The elastic constants hold for small strains. These calculations go further, to see how the crystal stiffens under pressure, which of its bonds give way, and what it would cost to hold it to a substrate. They also follow its gap.

This polymorph has several orderings, and the values are for one of them: F3-20, 52 atoms in P1, standing for 52% of the weight at 300 K.

### The set-up

The settings and the unstrained structure are those of the elastic constants: VASP with plane waves up to 600 eV and r²SCAN+rVV10, in a cell of 52 atoms with a 3×3×1 k-mesh. There is no spin polarisation or spin–orbit coupling. Normal stresses first have the finite basis's offset taken off, which the strained cells put at 0.203 GPa, with tension positive, times the unstrained volume over the cell's own. The unstrained cell keeps a stress of -0.032 -0.018 -0.026 0.000 -0.001 -0.002 GPa, with tension positive and in the order xx, yy, zz, yz, xz, xy. All pressures, stresses and energies here are counted from the unstrained cell's. A gap is the least over the k-mesh and the two k-points at which an earlier k-mesh had its edges, so an edge that moved elsewhere, or to another k-point that was equivalent before the strain, would be missed. The k-points are in the calculated cell's reciprocal vectors. A relaxation starts from a guess in the open learned potential PET-OMat, as far as that stays near the start, and DFT takes it to forces under 10 meV/Å, or 20 after eight points. One that doesn't get there may end by repeating its best geometry. For each point the listings have VASP's last cycle, its energy in eV and its stress, and then the largest force. The stress is in kbar, in the order xx, yy, zz, xy, yz, zx, and is positive in compression, so a tenth of the mean of the first three is a pressure in GPa. The unstrained cell's last point was:

```
DAV:  14    -0.119942254318E+04   -0.23865E-08   -0.13279E-08  1712   0.839E-04
   1 F= -.11994225E+04 E0= -.11994225E+04  d E =-.838904E-28
  in kB      -1.71092    -1.85046    -1.77631     0.02045     0.00388     0.00736
```

The levels, in eV, are:

```
on the mesh  k = 0.3333 0.0000 0.0000  highest filled 2.8872  lowest empty 5.1266
on the mesh  k = 0.0000 0.3333 0.0000  highest filled 2.8440  lowest empty 4.8776
at an edge   k = 0.5000 0.2500 0.0000  highest filled 2.9963  lowest empty 5.2025
at an edge   k = 0.0000 0.5000 0.0000  highest filled 2.8931  lowest empty 4.7249
```

The gap is 4.7249 − 2.9963 = 1.7286 eV.

### Under pressure

At each pressure the cell and the atoms relax to the least enthalpy, E + PV. The cell keeps its atoms and whatever symmetry it has, so a transition that needs a larger or less symmetric one would not show. Space groups are those found within 0.01 Å.

At a target of 1.00 GPa the points were:

```
point 1
DAV:  17    -0.119937480103E+04   -0.53993E-06   -0.18795E-06  2208   0.104E-02
   1 F= -.11993748E+04 E0= -.11993748E+04  d E =-.197230E-66
  in kB       7.38278     7.28452     7.38824     0.03005     0.00674     0.00494
  largest force 8.8 meV/Å
point 2
DAV:  10    -0.119936717654E+04   -0.13007E-05   -0.35524E-06  2016   0.162E-02
   1 F= -.11993672E+04 E0= -.11993672E+04  d E =-.735056E-53
  in kB       8.15648     8.00228     8.07213     0.02531     0.02707    -0.00548
  largest force 8.2 meV/Å
```

The last point's cell, positions and forces are:

```
  volume of cell :      926.51
      direct lattice vectors                 reciprocal lattice vectors
     5.923172684  0.011880562 -0.011459101     0.168822737 -0.013865356 -0.017323013
     0.564793116  6.877595914 -0.000599997    -0.000312659  0.145424375 -0.010839479
     2.473304170  1.700487596 22.742702094     0.000085055 -0.000003150  0.043961135

 POSITION                                       TOTAL-FORCE (eV/Angst)
 -----------------------------------------------------------------------------------
      7.77725      4.57859     20.87992         0.000320      0.000251     -0.000610
      4.21351      1.95494     18.97063        -0.000084     -0.000345      0.000451
      7.74265      7.10551     22.21549        -0.000274      0.000664     -0.000792
      4.82023      6.30550     17.64102        -0.000476     -0.000213      0.000394
      4.73999      5.70068     21.85945        -0.000375      0.000831     -0.000201
      7.81877      7.71187     17.98109         0.000276     -0.000479      0.000076
      2.99181      7.52424     15.18658        -0.000135      0.000511     -0.000368
      5.37237      4.91304     13.28017        -0.000472     -0.000053      0.000813
      2.38080      3.18224     16.50632         0.000276      0.000234     -0.000679
      5.36527      2.42238     11.90662         0.000110     -0.000284      0.000268
      5.30646      1.79254     16.15663        -0.000344      0.000263     -0.000330
      2.46963      3.84778     12.28860         0.000084     -0.000565      0.000295
      3.51521      3.75912      9.50452         0.000145      0.000352     -0.000679
      5.98790      1.10903      7.57440        -0.000030     -0.000455      0.000572
      3.54030      6.26143     10.83969        -0.000258      0.000373     -0.000425
      6.51881      5.47668      6.24669        -0.000110     -0.000142     -0.000093
      6.44070      4.82937     10.47139        -0.000176      0.000132     -0.000475
      3.62591      6.91143      6.62433         0.000536      0.000077      0.000064
      4.67309      6.81267      3.83633        -0.000072      0.000346     -0.000043
      1.20081      4.16309      1.90242        -0.000197      0.000119      0.001542
      4.14355      2.44034      5.17206         0.000767      0.000812     -0.000293
      1.20901      1.62610      0.59658         0.000490     -0.000019      0.000747
      1.11205      0.99196      4.80274        -0.000373     -0.000015     -0.000274
      4.21071      3.03943      0.94982         0.000230     -0.000175      0.000785
      6.28160      6.72385     19.93566        -0.000062      0.000428     -0.000156
      3.31776      6.68578     19.92194         0.000163     -0.000064     -0.000245
      6.85150      2.76227     14.19348        -0.000053      0.001358      0.000782
      3.88122      2.78340     14.21099         0.000227      0.000175      0.000528
      2.06880      5.86033      8.54299        -0.000040      0.000591      0.000151
      5.03315      5.87741      8.54688        -0.000224     -0.000417     -0.000455
      2.66065      2.06735      2.89525        -0.000159      0.000039      0.000318
      5.63097      2.04671      2.87672         0.000021      0.000080      0.000221
      5.91858      0.08484      0.01877         0.000376     -0.000213     -0.002743
      3.60164      4.74461     17.06793         0.000413      0.000579     -0.001282
      4.75145      2.43384      8.53958        -0.000942      0.000607     -0.000956
      5.89795      5.48993      2.86033        -0.000404     -0.006255      0.005338
      3.03281      3.25947     19.93077        -0.000762      0.000930     -0.000879
      4.18030      6.21240     14.24815         0.000945     -0.000162     -0.000060
      4.17181      0.90556     11.36542         0.000366      0.000482     -0.000216
      5.33086      3.95855      5.71025        -0.000329      0.000408     -0.001854
      6.32572      2.92795     17.89064         0.000585      0.000211      0.000426
      5.66969      3.60560     21.94950        -0.000247     -0.001455     -0.000308
      3.31946      1.30740     17.07710         0.000086     -0.000133      0.000290
      7.41357      5.94461     12.24556         0.000187     -0.001289      0.000165
      6.79864      6.57251     16.25301        -0.000117     -0.000171      0.000393
      4.45675      4.33988     11.37385         0.000064      0.000187      0.000428
      2.03988      2.10373      6.58039        -0.000357      0.000960      0.000113
      1.53953      2.74734     10.50785        -0.000274      0.000364     -0.000210
      5.04794      0.51855      5.70764         0.000144     -0.000022      0.000023
      3.23846      5.11655      0.86367         0.000146      0.000907      0.000449
      2.69776      5.80180      4.84218         0.000173     -0.000228     -0.000755
      6.19831      3.52644      0.03283         0.000215     -0.000116     -0.000248
 -----------------------------------------------------------------------------------
    total drift:                               -0.000155     -0.006292     -0.002149
```

The levels, in eV, are:

```
on the mesh  k = 0.3333 0.0000 0.0000  highest filled 3.0469  lowest empty 5.3184
on the mesh  k = 0.0000 0.3333 0.0000  highest filled 2.9907  lowest empty 5.0373
at an edge   k = 0.5000 0.2500 0.0000  highest filled 3.1643  lowest empty 5.3740
at an edge   k = 0.0000 0.5000 0.0000  highest filled 3.0409  lowest empty 4.8752
```

The gap is 4.8752 − 3.1643 = 1.7109 eV.

At a target of 3.00 GPa the points were:

```
point 1
DAV:  29    -0.119905041966E+04    0.18238E-05   -0.18959E-05  3776   0.210E-02
   1 F= -.11990504E+04 E0= -.11990504E+04  d E =-.124960E-62
  in kB      25.90748    26.00471    26.23088     0.00721    -0.00201     0.01333
  largest force 24.4 meV/Å
point 2
DAV:  10    -0.119900347552E+04   -0.12070E-05   -0.24416E-06  2168   0.124E-02
   1 F= -.11990035E+04 E0= -.11990035E+04  d E =-.727807E-61
  in kB      28.01303    27.88152    27.92483     0.01989     0.05835     0.00485
  largest force 9.4 meV/Å
```

The last point's cell, positions and forces are:

```
  volume of cell :      897.22
      direct lattice vectors                 reciprocal lattice vectors
     5.873747968  0.020202940 -0.027654057     0.170217864 -0.014280190 -0.017055958
     0.569904372  6.796787385 -0.003019871    -0.000557754  0.147170235 -0.010950819
     2.392447119  1.680977045 22.469131338     0.000209422  0.000002204  0.044483040

 POSITION                                       TOTAL-FORCE (eV/Angst)
 -----------------------------------------------------------------------------------
      7.63553      4.54209     20.59797         0.000414      0.000833      0.001277
      4.15937      1.93372     18.75220        -0.000637      0.000404      0.000997
      7.60700      7.04485     21.91993        -0.000415      0.001710      0.000265
      4.75857      6.22578     17.43614         0.000501      0.000907     -0.001804
      4.64548      5.64287     21.58589        -0.000810     -0.000674      0.003628
      7.71936      7.63108     17.75331        -0.000375     -0.000473     -0.000301
      2.90692      7.44180     14.98623         0.000841      0.000950     -0.000251
      5.31838      4.85056     13.12416        -0.000707     -0.000416      0.000619
      2.30153      3.15827     16.29300         0.000298      0.001130     -0.001929
      5.31803      2.38436     11.76582         0.000601      0.000908     -0.000840
      5.21667      1.77969     15.94988        -0.000562      0.000808      0.000542
      2.42295      3.79448     12.14031         0.000295     -0.000843     -0.003383
      3.44173      3.71682      9.36518        -0.000562      0.000067     -0.000729
      5.93823      1.09804      7.48489        -0.000856      0.000587      0.001143
      3.46311      6.19411     10.68911         0.000627      0.001379      0.000858
      6.48398      5.41054      6.16593        -0.000688     -0.000485     -0.000539
      6.35913      4.77465     10.32514        -0.000957     -0.000625     -0.000194
      3.59133      6.83148      6.53871         0.001147      0.000134      0.000486
      4.61400      6.74390      3.75961        -0.000370     -0.000379     -0.000598
      1.21738      4.11476      1.89336        -0.000143      0.000544      0.002066
      4.06943      2.42703      5.08658         0.000593      0.000635     -0.000022
      1.22060      1.60121      0.59918         0.000536     -0.001740     -0.000539
      1.08690      0.98362      4.73856        -0.000386     -0.001216     -0.000240
      4.18254      3.01289      0.92954         0.002114     -0.001513      0.000795
      6.18424      6.64692     19.68157        -0.000221      0.002431     -0.002299
      3.24475      6.61594     19.68146         0.001011      0.001319     -0.001740
      6.75913      2.74342     14.01323        -0.000320     -0.001597     -0.001141
      3.81312      2.74917     14.03257         0.000919     -0.001995     -0.000459
      2.03577      5.79569      8.43946         0.001077     -0.004848     -0.000231
      4.97559      5.80713      8.42943        -0.000296     -0.000673      0.001177
      2.63297      2.03836      2.84675         0.001412      0.004896      0.002957
      5.57875      2.03681      2.82887        -0.000486      0.000626      0.000911
      5.86882      0.09725      0.00295         0.000126      0.001269      0.000233
      3.53133      4.69273     16.85897        -0.000075     -0.000369     -0.000148
      4.68998      2.40653      8.42584        -0.001748      0.000608     -0.000923
      5.85207      5.43747      2.80833         0.000828     -0.000998     -0.002192
      2.95943      3.22679     19.68834        -0.000769      0.000003     -0.000232
      4.11115      6.13958     14.06944        -0.001694     -0.000332     -0.000149
      4.10769      0.89212     11.22202         0.000838      0.000648     -0.001487
      5.27640      3.91883      5.62723         0.000323      0.001078     -0.001403
      6.22229      2.93093     17.68163        -0.001010     -0.000281      0.001583
      5.57360      3.54431     21.65894         0.002189     -0.000725     -0.001808
      3.24731      1.29634     16.86899        -0.001702     -0.002321     -0.001301
      7.32530      5.90422     12.09523        -0.001002      0.005278      0.002633
      6.71340      6.47622     16.02839         0.001877     -0.003554     -0.003042
      4.39186      4.28640     11.22660        -0.001322     -0.000655      0.000341
      2.01370      2.11147      6.50906         0.000345      0.002202      0.003278
      1.49443      2.67759     10.36491         0.000064      0.007250      0.006028
      4.99069      0.51923      5.62589         0.001623     -0.002876      0.000587
      3.21722      5.09501      0.85922         0.000899     -0.001489      0.001265
      2.66445      5.70664      4.76283        -0.001819     -0.006828     -0.003401
      6.15383      3.49788      0.01554        -0.001565     -0.000702     -0.000349
 -----------------------------------------------------------------------------------
    total drift:                               -0.001190     -0.000699      0.000562
```

The levels, in eV, are:

```
on the mesh  k = 0.3333 0.0000 0.0000  highest filled 3.3347  lowest empty 5.6636
on the mesh  k = 0.0000 0.3333 0.0000  highest filled 3.2608  lowest empty 5.3220
at an edge   k = 0.5000 0.2500 0.0000  highest filled 3.4675  lowest empty 5.6752
at an edge   k = 0.0000 0.5000 0.0000  highest filled 3.3130  lowest empty 5.1423
```

The gap is 5.1423 − 3.4675 = 1.6748 eV.

At a target of 5.00 GPa the points were:

```
point 1
DAV:  23    -0.119849344443E+04   -0.10443E-05   -0.11526E-06  2232   0.769E-03
   1 F= -.11984934E+04 E0= -.11984934E+04  d E =-.168660E-88
  in kB      44.74898    45.14951    45.52961    -0.00549    -0.08290     0.01747
  largest force 39.2 meV/Å
point 2
DAV:  10    -0.119839814914E+04    0.13979E-06   -0.56470E-06  2360   0.150E-02
   1 F= -.11983981E+04 E0= -.11983981E+04  d E =-.501644E-83
  in kB      47.68578    47.59800    47.70263     0.03603    -0.00105    -0.00441
  largest force 9.1 meV/Å
point 3
DAV:  10    -0.119837826270E+04   -0.22494E-06   -0.22327E-06  2096   0.119E-02
   1 F= -.11983783E+04 E0= -.11983783E+04  d E =-.159522E-77
  in kB      48.43586    48.26552    48.32634     0.02082    -0.00080     0.01517
  largest force 7.3 meV/Å
point 4
DAV:   9    -0.119838508419E+04    0.14619E-05   -0.30193E-06  1992   0.101E-02
   1 F= -.11983851E+04 E0= -.11983851E+04  d E =-.162509E-73
  in kB      48.26912    48.13357    48.19904     0.01574     0.00461     0.01327
  largest force 15.9 meV/Å
point 5
DAV:   9    -0.119840408264E+04    0.22810E-05   -0.64875E-06  2600   0.148E-02
   1 F= -.11984041E+04 E0= -.11984041E+04  d E =-.297383E-70
  in kB      47.73697    47.66369    47.75591     0.01083     0.00498    -0.00003
  largest force 24.8 meV/Å
point 6
DAV:  10    -0.119839174227E+04   -0.42908E-06   -0.15865E-06  1976   0.907E-03
   1 F= -.11983917E+04 E0= -.11983917E+04  d E =-.204371E-68
  in kB      48.02066    47.89416    47.96496     0.02304     0.00649     0.00552
  largest force 9.1 meV/Å
```

The last point's cell, positions and forces are:

```
  volume of cell :      872.70
      direct lattice vectors                 reciprocal lattice vectors
     5.832315186  0.025628411 -0.037106624     0.171414825 -0.014598993 -0.016947495
     0.572379664  6.726608508 -0.005154015    -0.000723711  0.148716452 -0.011036943
     2.340141654  1.661758963 22.237797460     0.000285860  0.000010107  0.044937645

 POSITION                                       TOTAL-FORCE (eV/Angst)
 -----------------------------------------------------------------------------------
      7.53138      4.50752     20.36374         0.000142      0.000263     -0.000025
      4.12420      1.91230     18.56789        -0.000253      0.000032     -0.000213
      7.50832      6.98630     21.67536         0.000417      0.000320     -0.000338
      4.71828      6.15502     17.26247         0.000093      0.000433     -0.000071
      4.58238      5.58793     21.35720         0.000036      0.000153     -0.000506
      7.64513      7.55674     17.56287        -0.000053     -0.000049     -0.000143
      2.84474      7.37108     14.81688        -0.000299      0.000805     -0.000098
      5.28154      4.79748     12.99513        -0.000613      0.000211     -0.000076
      2.24572      3.13629     16.11246         0.000263     -0.000360     -0.000456
      5.28511      2.35496     11.64886        -0.000243      0.000074      0.000218
      5.15325      1.76628     15.77748        -0.000191      0.000386     -0.000326
      2.39011      3.75404     12.01650        -0.000189     -0.000058      0.000216
      3.38831      3.68217      9.25046         0.000067     -0.000112     -0.000065
      5.89892      1.08442      7.41223         0.000181     -0.000276     -0.000272
      3.40398      6.13923     10.56413        -0.000081     -0.000315     -0.000553
      6.45601      5.34784      6.10147         0.000005      0.000330      0.000040
      6.29812      4.73141     10.20783        -0.000215     -0.000011     -0.000352
      3.56293      6.75610      6.46682        -0.000043     -0.000201     -0.000059
      4.56331      6.67883      3.69707         0.000034     -0.000182      0.000106
      1.23030      4.06925      1.88623         0.000197      0.000092     -0.000047
      4.01197      2.40918      5.01755         0.000019     -0.000248     -0.000476
      1.23282      1.57723      0.60090         0.000119      0.000801      0.000539
      1.06972      0.97019      4.68513        -0.000285     -0.000076     -0.000337
      4.15899      2.98459      0.91477         0.000352      0.000128      0.000086
      6.11534      6.58287     19.47087         0.001113     -0.000404     -0.001697
      3.19687      6.55123     19.47736         0.000756     -0.001816     -0.001636
      6.69095      2.72396     13.86280        -0.000221     -0.003589     -0.001126
      3.76569      2.71849     13.88232        -0.000530      0.001787      0.001044
      2.01235      5.73220      8.34966        -0.001249      0.001715      0.001346
      4.93157      5.74821      8.33502        -0.001497     -0.001826     -0.000966
      2.61199      2.01869      2.81310         0.000767     -0.000369     -0.000808
      5.53710      2.01840      2.79018         0.000877      0.002116      0.000620
      5.83022      0.10365     -0.00711        -0.003847      0.001005      0.002556
      3.48349      4.64596     16.68240         0.002310     -0.002879     -0.001585
      4.64293      2.38264      8.33100        -0.001591     -0.005250      0.007294
      5.81183      5.38609      2.76676         0.004415      0.005143      0.000365
      2.91007      3.19615     19.48332         0.000177     -0.000226     -0.000984
      4.06128      6.07676     13.92014         0.002600      0.000233     -0.000150
      4.06126      0.88432     11.10164         0.000036      0.000423     -0.000763
      5.23381      3.87853      5.56021        -0.002401      0.000500      0.001082
      6.14768      2.93005     17.50691        -0.000372     -0.000264     -0.000341
      5.50887      3.48638     21.41450         0.000338      0.001452      0.000385
      3.19785      1.28494     16.69309         0.000250      0.000475     -0.000232
      7.25710      5.87386     11.97441        -0.000235      0.000368     -0.000033
      6.65080      6.38903     15.84035        -0.000538      0.000495     -0.000256
      4.34397      4.24387     11.10533        -0.000137      0.000078      0.000037
      1.99334      2.11110      6.45176        -0.000408     -0.001298      0.000432
      1.46370      2.62431     10.24654         0.000100     -0.000599     -0.000221
      4.94561      0.51320      5.55933        -0.000246      0.000101     -0.000319
      3.20015      5.07179      0.85862        -0.000388     -0.000611      0.000283
      2.63854      5.61803      4.69484         0.000264      0.001314     -0.000777
      6.11672      3.46871      0.00512         0.000198     -0.000213     -0.000342
 -----------------------------------------------------------------------------------
    total drift:                                0.003698     -0.003252      0.000415
```

The levels, in eV, are:

```
on the mesh  k = 0.3333 0.0000 0.0000  highest filled 3.5924  lowest empty 5.9724
on the mesh  k = 0.0000 0.0000 0.0000  highest filled 3.5544  lowest empty 5.5643
at an edge   k = 0.5000 0.2500 0.0000  highest filled 3.7391  lowest empty 5.9414
at an edge   k = 0.0000 0.5000 0.0000  highest filled 3.5599  lowest empty 5.3788
```

The gap is 5.3788 − 3.7391 = 1.6397 eV.

Together, the points are:

| pressure (GPa) | volume (Å³/atom) | energy (meV/atom) | a, b, c (Å) | space group | gap (eV) | Ag–O (Å) | Au–O (Å) | K–O (Å) | Pb–O (Å) |
| --- | --- | --- | --- | --- | --- | --- | --- | --- | --- |
| 0.000 | 18.148 | 0.00 | 5.9522, 6.9458, 23.1047 | P1 | 1.729 | 2.0604 | 2.0087 | 2.7411 | 2.3201 |
| 0.989 | 17.818 | 1.06 | 5.9232, 6.9007, 22.9399 | P1 | 1.711 | 2.0526 | 2.0046 | 2.7197 | 2.3144 |
| 2.982 | 17.254 | 8.06 | 5.8738, 6.8206, 22.6586 | P1 | 1.675 | 2.0385 | 1.9970 | 2.6835 | 2.3045 |
| 4.990 | 16.783 | 19.82 | 5.8325, 6.7509, 22.4223 | P1 | 1.640 | 2.0264 | 1.9898 | 2.6531 | 2.2958 |

By 4.99 GPa the crystal's lengths have changed by -2.57% on average, and its mean bond lengths by -1.65% for Ag–O, -0.94% for Au–O, -3.21% for K–O and -1.05% for Pb–O. The columns of bonds follow the same pairs of atoms at every pressure, those that at rest are within 1.2 times an atom's nearest distance and under 1 Å longer than the sum of the covalent radii, or else under 1.1 times that sum, counting only a cation's distances to anions.

The Birch–Murnaghan equation of third order is P = (3K/2)(x⁷ − x⁵)[1 + (3/4)(K′ − 4)(x² − 1)], with x = (V₀/V)^(1/3). With V₀ held at 18.148 Å³/atom, a fit to 4 points gives K = 51.2 ± 0.1 GPa and K′ = 5.63 ± 0.05, where the error bars are the standard errors of the fit. It returns the pressures 0.000 0.991 2.981 4.991 GPa, and misses none by more than 0.002. A single crystal under pressure has the same stress everywhere, so K should equal Reuss's bound from the elastic tensor, which is 51.7 GPa.

The parabola through the three points nearest to zero pressure gives the gap a slope of -17.8 ± 0.5 meV/GPa. Against the logarithm of the volume the slope, which is the gap's deformation potential, is +0.90 ± 0.02 eV. The error bar is the largest change as further points join the fit.

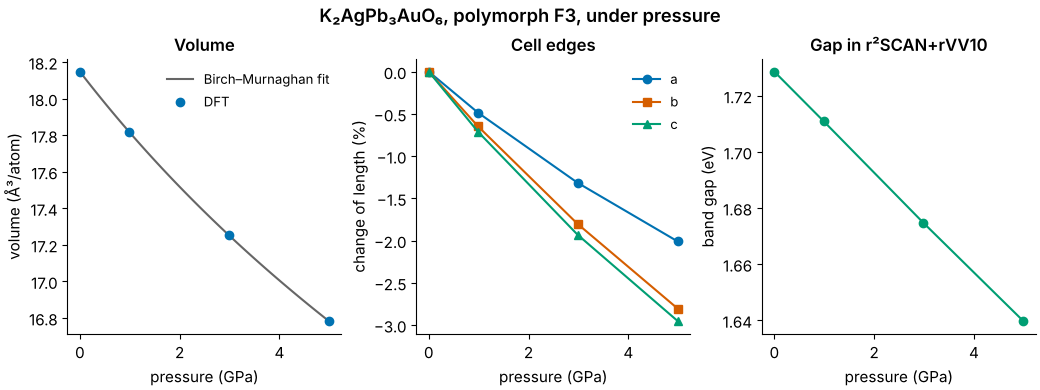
The volume of polymorph F3 against pressure (left), and the change in its cell's edges (middle) and its gap in DFT (right). That is the conventional P1 cell of these runs, whose a, b and c at rest are 5.95, 6.95 and 23.10 Å. At 4.99 GPa the volume is 7.5% smaller than at rest. The gaps are those found before the band structure's edges were added.

### As a strained film

The (0 0 1) planes are the lattice's most widely spaced, with the normal (0.00, 0.00, 1.00), and are the one orientation tried for a film. That plane is stretched or squeezed equally in all directions, as a substrate would hold it, with a positive misfit for a stretch, while the atoms, the thickness and the tilt of the cell's third axis relax. The cell is bulk crystal, with no surface or interface.

At a misfit of -2.0% the points were:

```
point 1
DAV:  23    -0.119918124139E+04   -0.58999E-06   -0.57993E-06  2624   0.168E-02
   1 F= -.11991812E+04 E0= -.11991812E+04  d E =-.730497E-57
  in kB      21.70992    13.14789    -3.61979     1.69325    -0.00346     0.42294
  largest force 29.3 meV/Å
point 2
DAV:  10    -0.119918318471E+04   -0.61227E-06   -0.30176E-06  2176   0.130E-02
   1 F= -.11991832E+04 E0= -.11991832E+04  d E =-.161773E-54
  in kB      22.76003    14.27072    -1.89103     1.96595     0.03762     0.03559
  largest force 10.6 meV/Å
point 3
DAV:   9    -0.119918338632E+04    0.38814E-06   -0.59880E-06  2592   0.148E-02
   1 F= -.11991834E+04 E0= -.11991834E+04  d E =-.528247E-53
  in kB      22.84682    14.30151    -1.59727     1.89966    -0.02513    -0.02569
  largest force 15.5 meV/Å
point 4
DAV:   9    -0.119918337805E+04    0.92798E-06   -0.36693E-06  2296   0.999E-03
   1 F= -.11991834E+04 E0= -.11991834E+04  d E =-.731309E-52
  in kB      22.76184    14.20138    -1.72169     1.87714    -0.00848    -0.00990
  largest force 8.4 meV/Å
```

The last point's cell, positions and forces are:

```
  volume of cell :      922.77
      direct lattice vectors                 reciprocal lattice vectors
     5.833121501  0.005459714 -0.008302625     0.171423636 -0.013771636 -0.016897546
     0.548929612  6.784732564  0.039215131    -0.000154280  0.147468222 -0.011418039
     2.444503613  1.808561333 23.325212456     0.000061278 -0.000252831  0.042885246

 POSITION                                       TOTAL-FORCE (eV/Angst)
 -----------------------------------------------------------------------------------
      7.67055      4.60261     21.46945        -0.000677     -0.000749      0.000208
      4.14899      2.04890     19.42284         0.000642     -0.000126     -0.000135
      7.60530      7.13015     22.77280        -0.001488     -0.000319      0.001064
      4.76245      6.30919     18.15410        -0.000501     -0.000670     -0.000664
      4.67444      5.76372     22.45449         0.001387      0.000480      0.000741
      7.69459      7.67904     18.46946        -0.001275     -0.000593     -0.001320
      2.95197      7.49590     15.64981        -0.000957      0.000345      0.000274
      5.28159      4.94300     13.61255         0.000798     -0.000294     -0.000667
      2.33373      3.24316     16.90947        -0.001410     -0.001267      0.000870
      5.31562      2.45438     12.26821         0.000906      0.000486     -0.000493
      5.23607      1.88339     16.58885         0.000605     -0.000298     -0.000212
      2.43093      3.84673     12.60896        -0.001095      0.000050     -0.000230
      3.48385      3.75434      9.80604        -0.000723     -0.000055      0.001274
      5.88185      1.15493      7.73726         0.001159      0.000027      0.000012
      3.47014      6.25754     11.11781        -0.000751     -0.001209      0.000459
      6.43697      5.42426      6.48490         0.001043      0.000907      0.000640
      6.35140      4.85606     10.78229         0.000747     -0.000306      0.000548
      3.56054      6.82640      6.81766        -0.000724      0.000344      0.000673
      4.61413      6.71771      4.01265        -0.000531      0.000146      0.001437
      1.15916      4.12855      1.93256         0.000978      0.000177      0.000189
      4.06046      2.44466      5.27239        -0.000332     -0.001055      0.001126
      1.19923      1.58557      0.65384         0.000824     -0.000657     -0.000025
      1.10305      1.03447      4.94440         0.001206      0.001073      0.001944
      4.13585      2.96291      0.97662        -0.001140     -0.000178      0.000223
      6.18622      6.73073     20.47118         0.000226     -0.000042      0.001228
      3.26844      6.70505     20.46139         0.000058     -0.002587      0.001335
      6.75304      2.82597     14.58599         0.000090     -0.000665      0.000966
      3.82879      2.82107     14.58406         0.000374     -0.002516      0.000539
      2.03706      5.83859      8.79779        -0.000579      0.000174     -0.001111
      4.95548      5.85338      8.80215        -0.000052      0.000675     -0.001064
      2.61765      2.03789      2.96955        -0.000798      0.001479     -0.000526
      5.54207      2.02979      2.96415        -0.000193      0.001427     -0.000204
      5.82046      0.06657      0.02143         0.001292      0.000848     -0.002805
      3.54876      4.77725     17.52629         0.005761      0.000926     -0.006035
      4.68330      2.45702      8.76920        -0.003229      0.000268     -0.000375
      5.80292      5.42117      2.96748         0.000519      0.006218     -0.003657
      2.99274      3.32163     20.45115        -0.001949      0.000063     -0.000584
      4.11529      6.21266     14.64427        -0.000343     -0.001239      0.002561
      4.12168      0.96498     11.66376         0.000509      0.000544      0.000080
      5.24846      3.93449      5.87980        -0.001001      0.000893      0.000070
      6.23233      3.00594     18.34726        -0.000432     -0.000924      0.003062
      5.58590      3.64759     22.53903         0.000608      0.002920     -0.001920
      3.27480      1.38614     17.51522         0.000435     -0.000644      0.000666
      7.30883      5.96196     12.57449        -0.000591     -0.000968      0.000508
      6.69711      6.55265     16.71636         0.001099      0.002110     -0.001634
      4.39286      4.35207     11.69130        -0.000081      0.000241     -0.000477
      2.02365      2.13829      6.73566        -0.001483     -0.002722      0.000668
      1.50904      2.75615     10.81289         0.000860      0.001246     -0.001397
      4.97374      0.54083      5.85698        -0.000220     -0.001075     -0.000271
      3.18974      5.06195      0.89314        -0.001234     -0.002970      0.003491
      2.64010      5.72497      5.02276         0.000777      0.001620     -0.001064
      6.09745      3.46280      0.05254         0.000886     -0.001557      0.000009
 -----------------------------------------------------------------------------------
    total drift:                               -0.000590      0.002195     -0.010832
```

The levels, in eV, are:

```
on the mesh  k = 0.0000 0.3333 0.0000  highest filled 3.0751  lowest empty 5.0815
at an edge   k = 0.5000 0.2500 0.0000  highest filled 3.1778  lowest empty 5.4460
at an edge   k = 0.0000 0.5000 0.0000  highest filled 3.1272  lowest empty 4.9154
```

The gap is 4.9154 − 3.1778 = 1.7376 eV.

At a misfit of +2.0% the points were:

```
point 1
DAV:  26    -0.119920322532E+04    0.17450E-05   -0.17335E-05  3760   0.246E-02
   1 F= -.11992032E+04 E0= -.11992032E+04  d E =-.830692E-25
  in kB     -22.45309   -15.05794     0.17607    -1.92608     0.13535    -0.49285
  largest force 32.2 meV/Å
point 2
DAV:  10    -0.119920675256E+04    0.94729E-06   -0.33212E-06  2240   0.150E-02
   1 F= -.11992068E+04 E0= -.11992068E+04  d E =-.147375E-25
  in kB     -23.36887   -16.50874    -1.67418    -2.02683     0.00541     0.01671
  largest force 13.2 meV/Å
point 3
DAV:  10    -0.119920707083E+04    0.98975E-06   -0.23996E-06  2000   0.104E-02
   1 F= -.11992071E+04 E0= -.11992071E+04  d E =-.705733E-24
  in kB     -23.47174   -16.53758    -1.92446    -1.97388    -0.00260     0.03398
  largest force 12.8 meV/Å
point 4
DAV:   9    -0.119920706378E+04   -0.56301E-07   -0.25631E-05  3560   0.188E-02
   1 F= -.11992071E+04 E0= -.11992071E+04  d E =-.486613E-23
  in kB     -23.38368   -16.44170    -1.76616    -1.97321    -0.00369     0.01450
  largest force 17.2 meV/Å
point 5
DAV:   9    -0.119920707263E+04    0.25404E-05   -0.17527E-05  3208   0.200E-02
   1 F= -.11992071E+04 E0= -.11992071E+04  d E =-.145668E-22
  in kB     -23.38397   -16.45643    -1.71739    -1.98899     0.00646     0.00096
  largest force 21.4 meV/Å
point 6
DAV:   8    -0.119920696462E+04    0.89922E-06   -0.49181E-06  2160   0.191E-02
   1 F= -.11992070E+04 E0= -.11992070E+04  d E =-.375088E-22
  in kB     -23.35007   -16.42454    -1.64709    -1.99703     0.00911    -0.00890
  largest force 20.0 meV/Å
point 7
DAV:   7    -0.119920703694E+04    0.16663E-05   -0.14035E-05  2800   0.221E-02
   1 F= -.11992070E+04 E0= -.11992070E+04  d E =-.548840E-22
  in kB     -23.36394   -16.43276    -1.61724    -1.98723     0.00233    -0.00159
  largest force 10.1 meV/Å
point 8
DAV:   9    -0.119920701445E+04    0.52553E-06   -0.92853E-06  2856   0.129E-02
   1 F= -.11992070E+04 E0= -.11992070E+04  d E =-.104674E-21
  in kB     -23.44723   -16.52266    -1.83738    -1.98384    -0.00682     0.03609
  largest force 16.4 meV/Å
point 9
DAV:   8    -0.119920707896E+04    0.16120E-05   -0.49806E-06  2176   0.212E-02
   1 F= -.11992071E+04 E0= -.11992071E+04  d E =-.222590E-21
  in kB     -23.41754   -16.48445    -1.79072    -1.98915    -0.01178     0.01956
  largest force 12.3 meV/Å
```

The last point's cell, positions and forces are:

```
  volume of cell :      965.18
      direct lattice vectors                 reciprocal lattice vectors
     6.071203966  0.005683639  0.006047816     0.164742541 -0.013419873 -0.018071671
     0.571354352  7.061658715 -0.035425244    -0.000122364  0.141568488 -0.010206452
     2.601503994  1.625028313 22.508748451    -0.000044457  0.000226412  0.044415963

 POSITION                                       TOTAL-FORCE (eV/Angst)
 -----------------------------------------------------------------------------------
      8.05190      4.60497     20.65129         0.000521      0.000432     -0.000389
      4.32766      1.89603     18.79958         0.000067      0.000293     -0.000608
      8.04032      7.16080     22.03296         0.000186      0.000093     -0.000234
      4.95624      6.39771     17.40282         0.000087      0.000136      0.000407
      4.91594      5.72050     21.61665         0.000424     -0.000209     -0.000104
      8.05831      7.83976     17.78353         0.000118     -0.000521     -0.000027
      3.15115      7.65051     14.98055        -0.000057     -0.000126      0.000065
      5.53227      4.95985     13.14400        -0.000148      0.000077     -0.000335
      2.51927      3.15801     16.36965         0.000064     -0.000150     -0.000001
      5.46098      2.43192     11.73506         0.000043      0.000035      0.000275
      5.48857      1.72525     15.99315         0.000094      0.000007      0.000113
      2.56447      3.90472     12.15498        -0.000060      0.000227     -0.000104
      3.63048      3.80798      9.37995         0.000076     -0.000226      0.000587
      6.15897      1.08471      7.52182         0.000046     -0.000126      0.000365
      3.70716      6.33817     10.74746         0.000226      0.000012     -0.000342
      6.63206      5.60614      6.12443         0.000128      0.000128      0.000508
      6.63100      4.86338     10.34726        -0.000012     -0.000001     -0.000044
      3.72982      7.08984      6.54110         0.000183     -0.000007     -0.000042
      4.79772      6.97780      3.76103         0.000271      0.000252      0.000054
      1.21870      4.25487      1.88398        -0.000074     -0.000235     -0.000258
      4.32811      2.45165      5.16555         0.000099     -0.000089     -0.000446
      1.20064      1.69840      0.53852         0.000312      0.000411     -0.000553
      1.15475      0.95969      4.74048         0.000258      0.000294     -0.000110
      4.30937      3.14154      0.94715         0.000214     -0.000392     -0.000601
      6.48862      6.83613     19.73794        -0.000247     -0.000234     -0.000192
      3.44947      6.74825     19.68814         0.000026      0.000873      0.000151
      7.06427      2.69442     14.01892         0.000428     -0.000097      0.000042
      4.01986      2.80475     14.07434         0.000212     -0.001210     -0.000080
      2.13934      5.96409      8.42383         0.000752     -0.000458      0.000191
      5.17860      5.98436      8.44326         0.000582      0.000234      0.000327
      2.73525      2.12898      2.88271         0.000205      0.000123     -0.000799
      5.78019      2.06814      2.84600         0.000143     -0.000304     -0.000958
      6.07289      0.08946      0.03249        -0.009969      0.005062     -0.005101
      3.73841      4.77817     16.88297        -0.002657     -0.001040      0.005633
      4.89373      2.44565      8.45098         0.004383     -0.006742      0.005676
      6.04500      5.61307      2.82381        -0.000244      0.002293     -0.002768
      3.15186      3.24485     19.72051        -0.000664     -0.000158      0.000212
      4.34059      6.30265     14.07948         0.000984      0.000149     -0.000347
      4.29481      0.86060     11.25397         0.001192     -0.000569      0.000343
      5.48056      4.02823      5.64539         0.000737     -0.000173     -0.000687
      6.56241      2.85746     17.69896         0.000416     -0.000715      0.001747
      5.85507      3.64709     21.72312         0.000696     -0.000449      0.000250
      3.45292      1.24881     16.90600         0.000340     -0.000033     -0.000244
      7.62298      5.96171     12.11790        -0.000296      0.000425      0.000954
      6.98303      6.70390     16.08398         0.000629      0.000814     -0.001848
      4.60077      4.38641     11.24354         0.000440     -0.000137      0.000427
      2.08227      2.05996      6.51863        -0.000359      0.000069      0.000182
      1.63493      2.82231     10.37183        -0.000406      0.000848     -0.000437
      5.19185      0.49667      5.66122         0.000174      0.000357      0.000220
      3.30491      5.19141      0.85133         0.000482     -0.000626     -0.000285
      2.80027      5.99132      4.75864        -0.000739      0.000579     -0.000020
      6.34341      3.62298      0.03624        -0.000306      0.000804     -0.000763
 -----------------------------------------------------------------------------------
    total drift:                               -0.011965      0.001384      0.006705
```

The levels, in eV, are:

```
on the mesh  k = 0.0000 0.0000 0.0000  highest filled 2.7505  lowest empty 4.8202
on the mesh  k = 0.0000 0.3333 0.0000  highest filled 2.6255  lowest empty 4.6585
at an edge   k = 0.5000 0.2500 0.0000  highest filled 2.8142  lowest empty 4.9380
at an edge   k = 0.0000 0.5000 0.0000  highest filled 2.6695  lowest empty 4.5222
```

The gap is 4.5222 − 2.8142 = 1.7080 eV.

The stress that the unstrained cell keeps does work on any strain, which would favour one sign. So the strain energy is the energy less V₀ σ₀:ε, where ε is the whole strain of the relaxed cell. Together, the points are:

| misfit (%) | energy (meV/atom) | strain energy (meV/atom) | from the elastic tensor (meV/atom) | mean tension in the plane (GPa) | strain along the normal (%) | space group | gap (eV) |
| --- | --- | --- | --- | --- | --- | --- | --- |
| -2.0 | 4.60 | 4.54 | 4.37 | -2.031 | 1.81 | P1 | 1.738 |
| 0.0 | 0.00 | 0.00 | 0.00 | 0.000 | 0.00 | P1 | 1.729 |
| 2.0 | 4.14 | 4.21 | 4.37 | 1.822 | -1.69 | P1 | 1.708 |

The elastic tensor gives this plane a biaxial modulus M of 96.5 GPa, an energy of M e² per volume, and a strain along the normal of -0.88 e. The strain energies depart from that as the response stops being linear.

A strain can split a band edge or change which band it is, so the gap's slope is given for each side, from the unstrained point and the nearest other. For each 1% by which the misfit rises it is -5 meV when squeezed and -10 meV when stretched.

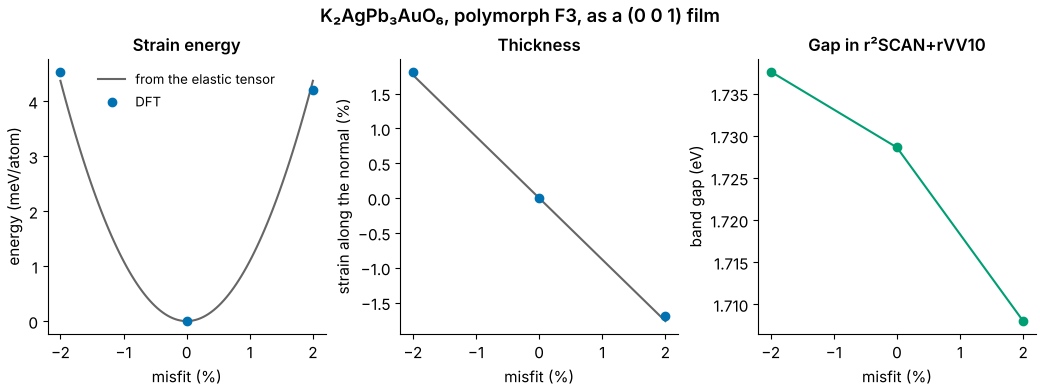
The strain energy of polymorph F3 when its (0 0 1) plane is stretched or squeezed equally in all directions (left), and its strain along the normal (middle) and its gap in DFT (right). The grey lines are what the elastic tensor predicts. The gaps are those found before the band structure's edges were added.

### How far to trust it

The error bars are those of the fits, and leave out the functional's error and the effect of temperature. These runs follow this polymorph alone, in its own cell and symmetry, so they would miss most transitions. These gaps are those of r²SCAN+rVV10, which are usually too small, so their changes mean more than their sizes.



Further known sources of error: the mesh of k-points or wave vectors.
